# Permittivity and Born charges: GdMnSbO5, polymorph S2

The nominal charges in GdMnSbO5 are Gd +3, Mn +2, Sb +5 and O -2.

## The electrons' response

A steady field polarises the electrons while the nuclei stay where they are. Density-functional perturbation theory gives that response, local fields included, here in HSE06 in our DFT code, starting from a mesh of 4×3×2 k-points. The cell is the one that was relaxed for the vibrations, in r²SCAN+rVV10 with a Hubbard U of 3.2 eV on Gd and 3.65 eV on Mn, and the axes are its Cartesian ones. The gap in this run is 2.92 eV.

It printed the following, with the sites numbered from 0 in the order O1, O2, O3, O4, O5, O6, O7, O8, O9, O10, O11, O12, O13, O14, O15, O16, O17, O18, O19, O20, Mn1, Mn2, Mn3, Mn4, Sb1, Sb2, Sb3, Sb4, Gd1, Gd2, Gd3, Gd4.

```
  ε∞ (high-frequency dielectric tensor):
        4.096682     0.000000    -0.000000
        0.000000     4.042180     0.000000
        0.000000     0.000000     4.114014
  Born effective charges Z* (e; rows j = field, columns β = displacement):
    site 0:
        -2.40199    0.34671    0.50348
         0.47511   -2.32441   -0.04962
         0.56944   -0.04899   -2.22207
    site 1:
        -2.40199   -0.34671    0.50348
        -0.47511   -2.32441    0.04962
         0.56944    0.04899   -2.22207
    site 2:
        -2.40199   -0.34671   -0.50348
        -0.47511   -2.32441   -0.04962
        -0.56944   -0.04899   -2.22207
    site 3:
        -2.40199    0.34671   -0.50348
         0.47511   -2.32441    0.04962
        -0.56944    0.04899   -2.22207
    site 4:
        -2.18377    0.07132   -0.18738
         0.12861   -3.02724   -0.10637
        -0.19857   -0.16416   -1.77953
    site 5:
        -2.18377   -0.07132   -0.18738
        -0.12861   -3.02724    0.10637
        -0.19857    0.16416   -1.77953
    site 6:
        -2.18377   -0.07132    0.18738
        -0.12861   -3.02724   -0.10637
         0.19857   -0.16416   -1.77953
    site 7:
        -2.18377    0.07132    0.18738
         0.12861   -3.02724    0.10637
         0.19857    0.16416   -1.77953
    site 8:
        -2.40003    0.19687    0.25738
         0.30433   -1.74576   -0.11659
         0.29708   -0.13454   -2.48700
    site 9:
        -2.40003    0.19687   -0.25738
         0.30433   -1.74576    0.11659
        -0.29708    0.13454   -2.48700
    site 10:
        -2.40003   -0.19687   -0.25738
        -0.30433   -1.74576   -0.11659
        -0.29708   -0.13454   -2.48700
    site 11:
        -2.40003   -0.19687    0.25738
        -0.30433   -1.74576    0.11659
         0.29708    0.13454   -2.48700
    site 12:
        -1.99683   -0.28761    0.09248
        -0.40453   -2.21026   -0.06278
         0.19082    0.01520   -2.53004
    site 13:
        -1.99683    0.28761    0.09248
         0.40453   -2.21026    0.06278
         0.19082   -0.01520   -2.53004
    site 14:
        -1.99683    0.28761   -0.09248
         0.40453   -2.21026   -0.06278
        -0.19082    0.01520   -2.53004
    site 15:
        -1.99683   -0.28761   -0.09248
        -0.40453   -2.21026    0.06278
        -0.19082   -0.01520   -2.53004
    site 16:
        -2.22368    0.06970    0.14189
         0.19869   -2.15136   -0.22472
         0.09307   -0.18181   -2.08786
    site 17:
        -2.22368   -0.06970    0.14189
        -0.19869   -2.15136    0.22472
         0.09307    0.18181   -2.08786
    site 18:
        -2.22368   -0.06970   -0.14189
        -0.19869   -2.15136   -0.22472
        -0.09307   -0.18181   -2.08786
    site 19:
        -2.22368    0.06970   -0.14189
         0.19869   -2.15136    0.22472
        -0.09307    0.18181   -2.08786
    site 20:
         2.70374   -0.33032   -0.08433
        -0.12052    2.21397   -0.04189
        -0.19485   -0.04130    2.36598
    site 21:
         2.70374   -0.33032    0.08433
        -0.12052    2.21397    0.04189
         0.19485    0.04130    2.36598
    site 22:
         2.70374    0.33032    0.08433
         0.12052    2.21397   -0.04189
         0.19485   -0.04130    2.36598
    site 23:
         2.70374    0.33032   -0.08433
         0.12052    2.21397    0.04189
        -0.19485    0.04130    2.36598
    site 24:
         4.70989   -0.12656    0.04215
        -0.30792    5.00131   -0.16692
         0.06490    0.00006    4.64375
    site 25:
         4.70989   -0.12656   -0.04215
        -0.30792    5.00131    0.16692
        -0.06490   -0.00006    4.64375
    site 26:
         4.70989    0.12656   -0.04215
         0.30792    5.00131   -0.16692
        -0.06490    0.00006    4.64375
    site 27:
         4.70989    0.12656    0.04215
         0.30792    5.00131    0.16692
         0.06490   -0.00006    4.64375
    site 28:
         3.79269    0.21600    0.02035
         0.17004    4.24375   -0.04144
         0.14503   -0.15563    4.09678
    site 29:
         3.79269    0.21600   -0.02035
         0.17004    4.24375    0.04144
        -0.14503    0.15563    4.09678
    site 30:
         3.79269   -0.21600   -0.02035
        -0.17004    4.24375   -0.04144
        -0.14503   -0.15563    4.09678
    site 31:
         3.79269   -0.21600    0.02035
        -0.17004    4.24375    0.04144
         0.14503    0.15563    4.09678
  Z* charge neutrality: 4.932e-4 e pre-enforcement
```

The principal values of the electronic permittivity ε∞ are 4.042, 4.097 and 4.114, with a mean of 4.084. Their square roots, 2.011, 2.024 and 2.028, are the refractive indices well below the gap and above the vibrations.

The log of the vibrations tells of the spins and the U.

With spin, this code has no perturbation theory for an electric field in r²SCAN, so that is in the hybrid HSE06, without a U, on the same structure and in the same spin order.

## Born charges

A Born charge Z*(αβ) is the dipole along α that appears for each Å that the atom moves along β, which is also the force along β in a field along α. The charges have to sum to zero over the cell. Our DFT code's raw ones missed that by 0.00049 e, which it took off itself. The printed tensors come to the following in e, for one atom of each site:

| Site | Atoms | Mean | Principal values of the symmetric part |
| --- | --- | --- | --- |
| O1 | 4 | -2.316 | -3.03 -2.24 -1.67 |
| O5 | 4 | -2.330 | -3.05 -2.26 -1.68 |
| O9 | 4 | -2.211 | -2.79 -2.18 -1.66 |
| O13 | 4 | -2.246 | -2.58 -2.43 -1.72 |
| O17 | 4 | -2.154 | -2.46 -2.09 -1.91 |
| Mn1 | 4 | 2.428 | 2.09 2.37 2.82 |
| Sb1 | 4 | 4.785 | 4.59 4.63 5.14 |
| Gd1 | 4 | 4.044 | 3.69 4.11 4.33 |

The mean Born charges are -2.25 on O (nominally -2), +2.43 on Mn (nominally +2), +4.78 on Sb (nominally +5) and +4.04 on Gd (nominally +3). A Born charge differs from the ion's own charge because electrons shift along the bonds as their lengths change. The nominal charges are only those assumed for the formula, and needn't be the ions' own.

## The lattice's part

In a slow field the ions move too, along the modes that were calculated for the vibrations at Γ. A mode with the mass-weighted eigenvector e has the dipole p(α) = Σ Z*(αβ) e(β)/√m, summed over the atoms, and adds 4π(e²/4πε₀) p(α) p(β)/(V ω²) to the permittivity, where e²/4πε₀ = 14.400 eV Å.

For the mode that adds most, at 91 cm⁻¹ (B1), |p|² is 0.25576 e²/amu, ω² is 0.03073 eV/Å²/amu and V is 390.93 Å³. So it adds 4π × 14.400 × 0.25576/(390.93 × 0.03073) = 3.853 to the trace, or 1.284 to the mean. All the real modes that carry a dipole follow.

| cm⁻¹ | Symmetry | Dipole p (e/√amu) | Δε xx | yy | zz | yz | xz | xy | Mean |
| --- | --- | --- | --- | --- | --- | --- | --- | --- | --- |
| 80.3 | A1 | 0.0000 0.0000 -0.0505 | 0.000 | 0.000 | 0.050 | 0.000 | 0.000 | 0.000 | 0.017 |
| 91.4 | B1 | 0.0000 -0.5057 0.0000 | 0.000 | 3.853 | 0.000 | 0.000 | 0.000 | 0.000 | 1.284 |
| 93.3 | A1 | 0.0000 0.0000 0.2223 | 0.000 | 0.000 | 0.715 | 0.000 | 0.000 | 0.000 | 0.238 |
| 104.2 | B2 | -0.2512 0.0000 0.0000 | 0.731 | 0.000 | 0.000 | 0.000 | 0.000 | 0.000 | 0.244 |
| 111.6 | B2 | 0.3257 0.0000 0.0000 | 1.072 | 0.000 | 0.000 | 0.000 | 0.000 | 0.000 | 0.357 |
| 114.9 | A1 | 0.0000 0.0000 -0.2057 | 0.000 | 0.000 | 0.403 | 0.000 | 0.000 | 0.000 | 0.134 |
| 119.2 | B1 | 0.0000 -0.3149 0.0000 | 0.000 | 0.878 | 0.000 | 0.000 | 0.000 | 0.000 | 0.293 |
| 126.1 | A1 | 0.0000 0.0000 -0.3405 | 0.000 | 0.000 | 0.918 | 0.000 | 0.000 | 0.000 | 0.306 |
| 126.2 | B1 | 0.0000 -0.1130 0.0000 | 0.000 | 0.101 | 0.000 | 0.000 | 0.000 | 0.000 | 0.034 |
| 146.1 | B1 | 0.0000 0.3041 0.0000 | 0.000 | 0.546 | 0.000 | 0.000 | 0.000 | 0.000 | 0.182 |
| 154.2 | B2 | 0.1772 0.0000 0.0000 | 0.166 | 0.000 | 0.000 | 0.000 | 0.000 | 0.000 | 0.055 |
| 160.2 | A1 | 0.0000 0.0000 -0.2003 | 0.000 | 0.000 | 0.197 | 0.000 | 0.000 | 0.000 | 0.066 |
| 161.6 | B2 | 0.6717 0.0000 0.0000 | 2.174 | 0.000 | 0.000 | 0.000 | 0.000 | 0.000 | 0.725 |
| 167.0 | B1 | 0.0000 0.0581 0.0000 | 0.000 | 0.015 | 0.000 | 0.000 | 0.000 | 0.000 | 0.005 |
| 179.9 | B1 | 0.0000 0.0914 0.0000 | 0.000 | 0.032 | 0.000 | 0.000 | 0.000 | 0.000 | 0.011 |
| 188.0 | A1 | 0.0000 0.0000 0.9122 | 0.000 | 0.000 | 2.962 | 0.000 | 0.000 | 0.000 | 0.987 |
| 191.1 | B2 | 0.0424 0.0000 0.0000 | 0.006 | 0.000 | 0.000 | 0.000 | 0.000 | 0.000 | 0.002 |
| 193.0 | B1 | 0.0000 0.0643 0.0000 | 0.000 | 0.014 | 0.000 | 0.000 | 0.000 | 0.000 | 0.005 |
| 198.9 | A1 | 0.0000 0.0000 0.8647 | 0.000 | 0.000 | 2.380 | 0.000 | 0.000 | 0.000 | 0.793 |
| 204.3 | B2 | -0.2404 0.0000 0.0000 | 0.174 | 0.000 | 0.000 | 0.000 | 0.000 | 0.000 | 0.058 |
| 216.0 | B2 | 0.0710 0.0000 0.0000 | 0.014 | 0.000 | 0.000 | 0.000 | 0.000 | 0.000 | 0.005 |
| 216.6 | A1 | 0.0000 0.0000 -0.0877 | 0.000 | 0.000 | 0.021 | 0.000 | 0.000 | 0.000 | 0.007 |
| 238.1 | B1 | 0.0000 0.4755 0.0000 | 0.000 | 0.502 | 0.000 | 0.000 | 0.000 | 0.000 | 0.167 |
| 246.7 | B1 | 0.0000 -1.3037 0.0000 | 0.000 | 3.516 | 0.000 | 0.000 | 0.000 | 0.000 | 1.172 |
| 250.9 | B2 | 0.3346 0.0000 0.0000 | 0.224 | 0.000 | 0.000 | 0.000 | 0.000 | 0.000 | 0.075 |
| 255.4 | A1 | 0.0000 0.0000 0.1299 | 0.000 | 0.000 | 0.033 | 0.000 | 0.000 | 0.000 | 0.011 |
| 262.8 | B2 | 0.0932 0.0000 0.0000 | 0.016 | 0.000 | 0.000 | 0.000 | 0.000 | 0.000 | 0.005 |
| 278.8 | A1 | 0.0000 0.0000 0.3363 | 0.000 | 0.000 | 0.183 | 0.000 | 0.000 | 0.000 | 0.061 |
| 281.7 | B2 | -0.8559 0.0000 0.0000 | 1.162 | 0.000 | 0.000 | 0.000 | 0.000 | 0.000 | 0.387 |
| 290.5 | B1 | 0.0000 0.5907 0.0000 | 0.000 | 0.520 | 0.000 | 0.000 | 0.000 | 0.000 | 0.173 |
| 299.5 | B1 | 0.0000 0.0578 0.0000 | 0.000 | 0.005 | 0.000 | 0.000 | 0.000 | 0.000 | 0.002 |
| 303.5 | A1 | 0.0000 0.0000 -0.5298 | 0.000 | 0.000 | 0.383 | 0.000 | 0.000 | 0.000 | 0.128 |
| 312.3 | B2 | -0.2780 0.0000 0.0000 | 0.100 | 0.000 | 0.000 | 0.000 | 0.000 | 0.000 | 0.033 |
| 321.5 | A1 | 0.0000 0.0000 -0.3114 | 0.000 | 0.000 | 0.118 | 0.000 | 0.000 | 0.000 | 0.039 |
| 325.5 | B1 | 0.0000 -1.3391 0.0000 | 0.000 | 2.131 | 0.000 | 0.000 | 0.000 | 0.000 | 0.710 |
| 332.2 | A1 | 0.0000 0.0000 0.2279 | 0.000 | 0.000 | 0.059 | 0.000 | 0.000 | 0.000 | 0.020 |
| 340.1 | B2 | -1.1286 0.0000 0.0000 | 1.386 | 0.000 | 0.000 | 0.000 | 0.000 | 0.000 | 0.462 |
| 345.4 | B2 | 0.5080 0.0000 0.0000 | 0.272 | 0.000 | 0.000 | 0.000 | 0.000 | 0.000 | 0.091 |
| 350.5 | B1 | 0.0000 -0.5613 0.0000 | 0.000 | 0.323 | 0.000 | 0.000 | 0.000 | 0.000 | 0.108 |
| 361.3 | A1 | 0.0000 0.0000 1.1556 | 0.000 | 0.000 | 1.287 | 0.000 | 0.000 | 0.000 | 0.429 |
| 385.1 | B2 | 0.1992 0.0000 0.0000 | 0.034 | 0.000 | 0.000 | 0.000 | 0.000 | 0.000 | 0.011 |
| 388.7 | B1 | 0.0000 -0.0157 0.0000 | 0.000 | 0.000 | 0.000 | 0.000 | 0.000 | 0.000 | 0.000 |
| 398.1 | A1 | 0.0000 0.0000 1.1090 | 0.000 | 0.000 | 0.977 | 0.000 | 0.000 | 0.000 | 0.326 |
| 399.1 | B1 | 0.0000 -1.1566 0.0000 | 0.000 | 1.057 | 0.000 | 0.000 | 0.000 | 0.000 | 0.352 |
| 416.5 | A1 | 0.0000 0.0000 -0.4670 | 0.000 | 0.000 | 0.158 | 0.000 | 0.000 | 0.000 | 0.053 |
| 436.7 | B2 | -1.1753 0.0000 0.0000 | 0.912 | 0.000 | 0.000 | 0.000 | 0.000 | 0.000 | 0.304 |
| 451.2 | B2 | -1.3793 0.0000 0.0000 | 1.176 | 0.000 | 0.000 | 0.000 | 0.000 | 0.000 | 0.392 |
| 455.7 | B1 | 0.0000 -0.3896 0.0000 | 0.000 | 0.092 | 0.000 | 0.000 | 0.000 | 0.000 | 0.031 |
| 466.3 | B2 | -0.2417 0.0000 0.0000 | 0.034 | 0.000 | 0.000 | 0.000 | 0.000 | 0.000 | 0.011 |
| 474.2 | A1 | 0.0000 0.0000 -0.6644 | 0.000 | 0.000 | 0.247 | 0.000 | 0.000 | 0.000 | 0.082 |
| 495.2 | A1 | 0.0000 0.0000 0.1881 | 0.000 | 0.000 | 0.018 | 0.000 | 0.000 | 0.000 | 0.006 |
| 495.4 | B1 | 0.0000 0.0067 0.0000 | 0.000 | 0.000 | 0.000 | 0.000 | 0.000 | 0.000 | 0.000 |
| 505.6 | B1 | 0.0000 -0.7646 0.0000 | 0.000 | 0.288 | 0.000 | 0.000 | 0.000 | 0.000 | 0.096 |
| 538.8 | A1 | 0.0000 0.0000 -0.7083 | 0.000 | 0.000 | 0.217 | 0.000 | 0.000 | 0.000 | 0.072 |
| 548.2 | B2 | 0.1618 0.0000 0.0000 | 0.011 | 0.000 | 0.000 | 0.000 | 0.000 | 0.000 | 0.004 |
| 563.0 | B2 | -0.2683 0.0000 0.0000 | 0.029 | 0.000 | 0.000 | 0.000 | 0.000 | 0.000 | 0.010 |
| 579.0 | B2 | 0.1330 0.0000 0.0000 | 0.007 | 0.000 | 0.000 | 0.000 | 0.000 | 0.000 | 0.002 |
| 582.8 | B1 | 0.0000 -1.1749 0.0000 | 0.000 | 0.512 | 0.000 | 0.000 | 0.000 | 0.000 | 0.171 |
| 604.7 | A1 | 0.0000 0.0000 1.0410 | 0.000 | 0.000 | 0.373 | 0.000 | 0.000 | 0.000 | 0.124 |
| 608.7 | B1 | 0.0000 -0.1497 0.0000 | 0.000 | 0.008 | 0.000 | 0.000 | 0.000 | 0.000 | 0.003 |
| 619.8 | A1 | 0.0000 0.0000 0.7979 | 0.000 | 0.000 | 0.209 | 0.000 | 0.000 | 0.000 | 0.070 |
| 625.1 | B2 | 0.3076 0.0000 0.0000 | 0.030 | 0.000 | 0.000 | 0.000 | 0.000 | 0.000 | 0.010 |
| 645.5 | B2 | -1.1152 0.0000 0.0000 | 0.376 | 0.000 | 0.000 | 0.000 | 0.000 | 0.000 | 0.125 |
| 651.1 | A1 | 0.0000 0.0000 0.2530 | 0.000 | 0.000 | 0.019 | 0.000 | 0.000 | 0.000 | 0.006 |
| 651.4 | B1 | 0.0000 -0.4834 0.0000 | 0.000 | 0.069 | 0.000 | 0.000 | 0.000 | 0.000 | 0.023 |
| 673.0 | B1 | 0.0000 -0.0102 0.0000 | 0.000 | 0.000 | 0.000 | 0.000 | 0.000 | 0.000 | 0.000 |
| 697.9 | A1 | 0.0000 0.0000 0.1036 | 0.000 | 0.000 | 0.003 | 0.000 | 0.000 | 0.000 | 0.001 |
| 705.6 | B1 | 0.0000 -0.0833 0.0000 | 0.000 | 0.002 | 0.000 | 0.000 | 0.000 | 0.000 | 0.001 |
| 711.9 | B2 | 0.2988 0.0000 0.0000 | 0.022 | 0.000 | 0.000 | 0.000 | 0.000 | 0.000 | 0.007 |

With ε∞, the static permittivity is:

```
14.224   0.000   0.000
 0.000  18.505   0.000
 0.000   0.000  16.045
```

Its principal values are 14.22, 16.04 and 18.51, with a mean of 16.26, of which the lattice gives 75%. It is the value at fixed cell shape, harmonic and at 0 K.

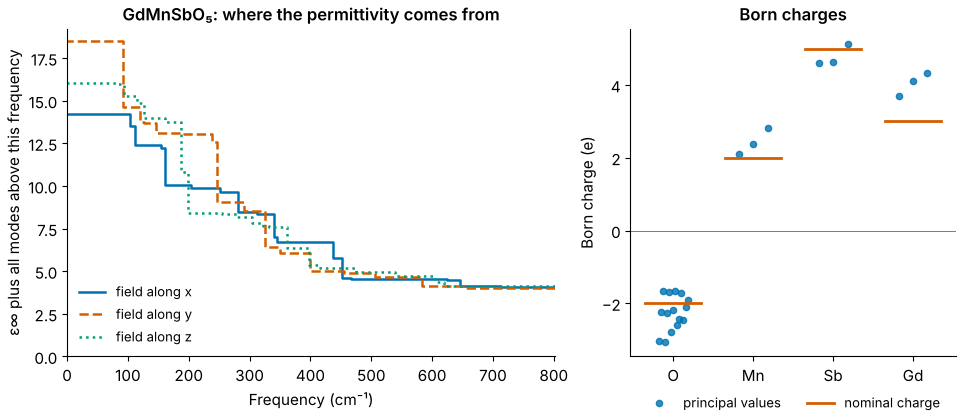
Left: the diagonal entries of the permittivity of polymorph S2 of GdMnSbO5, as ε∞ plus what each real polar mode adds, summed from the highest mode down, so that they reach the static values at zero frequency. Right: the three principal values of the Born charge of each site, by element.

## Longitudinal modes

A long longitudinal wave of polarisation carries its own field, which stiffens it. For a wave along the unit vector q, the dynamical matrix gains 4π(e²/4πε₀) (q·p)(q·p)′/(V q·ε∞·q) between any two polar modes. The table has the polar modes' frequencies in cm⁻¹, in order, without that field and for waves along each axis. A row needn't be one mode throughout, since the field mixes them.

| No field | q along x | q along y | q along z |
| --- | --- | --- | --- |
| 80.3 | 80.3 | 80.3 | 80.4 |
| 91.4 | 91.4 | 93.3 | 91.4 |
| 93.3 | 93.3 | 100.4 | 95.0 |
| 104.2 | 105.7 | 104.2 | 104.2 |
| 111.6 | 114.9 | 111.6 | 111.6 |
| 114.9 | 116.2 | 114.9 | 115.9 |
| 119.2 | 119.2 | 122.9 | 119.2 |
| 126.1 | 126.1 | 126.1 | 126.2 |
| 126.2 | 126.2 | 127.1 | 129.5 |
| 146.1 | 146.1 | 149.2 | 146.1 |
| 154.2 | 154.6 | 154.2 | 154.2 |
| 160.2 | 160.2 | 160.2 | 160.8 |
| 161.6 | 167.0 | 161.6 | 161.6 |
| 167.0 | 176.7 | 167.1 | 167.0 |
| 179.9 | 179.9 | 180.1 | 179.9 |
| 188.0 | 188.0 | 188.0 | 191.1 |
| 191.1 | 191.2 | 191.1 | 193.0 |
| 193.0 | 193.0 | 193.1 | 193.3 |
| 198.9 | 198.9 | 198.9 | 204.3 |
| 204.3 | 206.2 | 204.3 | 216.0 |
| 216.0 | 216.2 | 216.0 | 216.4 |
| 216.6 | 216.6 | 216.6 | 236.7 |
| 238.1 | 238.1 | 239.0 | 238.1 |
| 246.7 | 246.7 | 250.9 | 246.7 |
| 250.9 | 252.7 | 255.4 | 250.9 |
| 255.4 | 255.4 | 262.8 | 256.1 |
| 262.8 | 262.9 | 271.5 | 262.8 |
| 278.8 | 278.8 | 278.8 | 281.6 |
| 281.7 | 290.5 | 281.7 | 281.7 |
| 290.5 | 293.4 | 296.6 | 290.5 |
| 299.5 | 299.5 | 299.6 | 299.5 |
| 303.5 | 303.5 | 303.5 | 309.0 |
| 312.3 | 313.5 | 312.3 | 312.3 |
| 321.5 | 321.5 | 321.5 | 323.4 |
| 325.5 | 325.5 | 332.2 | 325.5 |
| 332.2 | 332.2 | 340.1 | 333.1 |
| 340.1 | 344.4 | 345.4 | 340.1 |
| 345.4 | 350.5 | 345.9 | 345.4 |
| 350.5 | 361.3 | 361.3 | 350.5 |
| 361.3 | 370.2 | 371.9 | 378.2 |
| 385.1 | 386.3 | 385.1 | 385.1 |
| 388.7 | 388.7 | 388.7 | 388.7 |
| 398.1 | 398.1 | 398.1 | 399.1 |
| 399.1 | 399.1 | 416.5 | 413.8 |
| 416.5 | 416.5 | 436.7 | 436.7 |
| 436.7 | 442.7 | 447.7 | 450.3 |
| 451.2 | 455.7 | 451.2 | 451.2 |
| 455.7 | 466.0 | 466.3 | 455.7 |
| 466.3 | 474.2 | 473.8 | 466.3 |
| 474.2 | 495.2 | 474.2 | 492.0 |
| 495.2 | 495.4 | 495.2 | 495.4 |
| 495.4 | 505.6 | 495.4 | 501.9 |
| 505.6 | 538.8 | 532.0 | 505.6 |
| 538.8 | 541.8 | 538.8 | 548.2 |
| 548.2 | 552.5 | 548.2 | 555.2 |
| 563.0 | 570.4 | 563.0 | 563.0 |
| 579.0 | 580.7 | 579.0 | 579.0 |
| 582.8 | 582.8 | 604.7 | 582.8 |
| 604.7 | 604.7 | 608.2 | 608.7 |
| 608.7 | 608.7 | 619.8 | 614.0 |
| 619.8 | 619.8 | 625.1 | 625.1 |
| 625.1 | 626.5 | 638.2 | 645.5 |
| 645.5 | 651.1 | 645.5 | 649.2 |
| 651.1 | 651.4 | 651.1 | 651.4 |
| 651.4 | 673.0 | 673.0 | 673.0 |
| 673.0 | 697.9 | 696.8 | 694.7 |
| 697.9 | 700.2 | 697.9 | 705.6 |
| 705.6 | 705.6 | 708.0 | 706.8 |
| 711.9 | 730.0 | 711.9 | 711.9 |

The Lyddane–Sachs–Teller relation checks the bookkeeping: the product of the squared frequencies with the field, over that without it, has to equal ε(0)/ε∞ along q. Along x the product is 3.472, and 14.224/4.097 = 3.472. Along y the product is 4.578, and 18.505/4.042 = 4.578. Along z the product is 3.900, and 16.045/4.114 = 3.900.

Over all directions the highest polar vibration reaches 730 cm⁻¹, against 712 without the field.

## Error bars

The response was calculated again on the same structure on a mesh of 3×2×2, to see how much rests on the k-points. That run printed:

```
  ε∞ (high-frequency dielectric tensor):
        4.086529     0.000000     0.000000
        0.000000     4.022346     0.000000
       -0.000000     0.000000     4.113984
  Born effective charges Z* (e; rows j = field, columns β = displacement):
    site 0:
        -2.40194    0.34667    0.50317
         0.47408   -2.32344   -0.05001
         0.56925   -0.04903   -2.22201
    site 1:
        -2.40194   -0.34667    0.50317
        -0.47408   -2.32344    0.05001
         0.56925    0.04903   -2.22201
    site 2:
        -2.40194   -0.34667   -0.50317
        -0.47408   -2.32344   -0.05001
        -0.56925   -0.04903   -2.22201
    site 3:
        -2.40194    0.34667   -0.50317
         0.47408   -2.32344    0.05001
        -0.56925    0.04903   -2.22201
    site 4:
        -2.18375    0.07139   -0.18695
         0.12820   -3.02887   -0.10861
        -0.19839   -0.16398   -1.77942
    site 5:
        -2.18375   -0.07139   -0.18695
        -0.12820   -3.02887    0.10861
        -0.19839    0.16398   -1.77942
    site 6:
        -2.18375   -0.07139    0.18695
        -0.12820   -3.02887   -0.10861
         0.19839   -0.16398   -1.77942
    site 7:
        -2.18375    0.07139    0.18695
         0.12820   -3.02887    0.10861
         0.19839    0.16398   -1.77942
    site 8:
        -2.39967    0.19686    0.25716
         0.30478   -1.74521   -0.11593
         0.29705   -0.13444   -2.48734
    site 9:
        -2.39967    0.19686   -0.25716
         0.30478   -1.74521    0.11593
        -0.29705    0.13444   -2.48734
    site 10:
        -2.39967   -0.19686   -0.25716
        -0.30478   -1.74521   -0.11593
        -0.29705   -0.13444   -2.48734
    site 11:
        -2.39967   -0.19686    0.25716
        -0.30478   -1.74521    0.11593
         0.29705    0.13444   -2.48734
    site 12:
        -1.99697   -0.28785    0.09250
        -0.40388   -2.20935   -0.06137
         0.19106    0.01532   -2.52976
    site 13:
        -1.99697    0.28785    0.09250
         0.40388   -2.20935    0.06137
         0.19106   -0.01532   -2.52976
    site 14:
        -1.99697    0.28785   -0.09250
         0.40388   -2.20935   -0.06137
        -0.19106    0.01532   -2.52976
    site 15:
        -1.99697   -0.28785   -0.09250
        -0.40388   -2.20935    0.06137
        -0.19106   -0.01532   -2.52976
    site 16:
        -2.22384    0.06979    0.14185
         0.19993   -2.15308   -0.22548
         0.09279   -0.18165   -2.08764
    site 17:
        -2.22384   -0.06979    0.14185
        -0.19993   -2.15308    0.22548
         0.09279    0.18165   -2.08764
    site 18:
        -2.22384   -0.06979   -0.14185
        -0.19993   -2.15308   -0.22548
        -0.09279   -0.18165   -2.08764
    site 19:
        -2.22384    0.06979   -0.14185
         0.19993   -2.15308    0.22548
        -0.09279    0.18165   -2.08764
    site 20:
         2.70379   -0.33027   -0.08431
        -0.12095    2.21444   -0.04126
        -0.19483   -0.04125    2.36622
    site 21:
         2.70379   -0.33026    0.08431
        -0.12095    2.21444    0.04126
         0.19483    0.04125    2.36622
    site 22:
         2.70379    0.33026    0.08431
         0.12095    2.21444   -0.04126
         0.19483   -0.04125    2.36622
    site 23:
         2.70379    0.33027   -0.08431
         0.12095    2.21444    0.04126
        -0.19483    0.04125    2.36622
    site 24:
         4.70962   -0.12636    0.04221
        -0.30805    5.00203   -0.16377
         0.06486    0.00009    4.64295
    site 25:
         4.70962   -0.12636   -0.04221
        -0.30805    5.00203    0.16377
        -0.06486   -0.00009    4.64295
    site 26:
         4.70962    0.12636   -0.04221
         0.30805    5.00203   -0.16377
        -0.06486    0.00009    4.64295
    site 27:
         4.70962    0.12636    0.04221
         0.30805    5.00203    0.16377
         0.06486   -0.00009    4.64295
    site 28:
         3.79275    0.21631    0.02017
         0.17022    4.24347   -0.04040
         0.14493   -0.15562    4.09700
    site 29:
         3.79275    0.21631   -0.02017
         0.17022    4.24347    0.04040
        -0.14493    0.15562    4.09700
    site 30:
         3.79275   -0.21631   -0.02017
        -0.17022    4.24347   -0.04040
        -0.14493   -0.15562    4.09700
    site 31:
         3.79275   -0.21631    0.02017
        -0.17022    4.24347    0.04040
         0.14493    0.15562    4.09700
  Z* charge neutrality: 5.005e-4 e pre-enforcement
```

Its mean ε∞ is 4.0743, and its Born charges differ from the first run's by at most 0.004 e. Our DFT code warns that this run's mesh is coarse for a field.

The mean of ε∞ is 4.08 ± 0.02. Worked out again, it changes by 0.010 with the field's response from the other k-mesh.

The mean static permittivity is 16.26 ± 0.05. Worked out again, it changes by 0.044 with every frequency raised by 0.15%, as the tests moved the first frozen mode, with its noise added in quadrature; by 0.011 with the field's response from the other k-mesh. In quadrature those give 0.045.

The error bars are numerical, and rounded up. They leave out the functional's own error, which is usually the larger, and all effects of temperature.

```
Our DFT code, HSE06 with spin, ε∞ and the Born charges: 32 atoms (Pna2_1 at rest), 3×2×2 k-points, 500 eV, 103 s on one NVIDIA H100 GPU
Our DFT code, HSE06 with spin, ε∞ and the Born charges on the finer mesh: 32 atoms (Pna2_1 at rest), 4×3×2 k-points, 500 eV, 177 s on one NVIDIA H100 GPU
```

## Limits

The static value is harmonic, at 0 K and fixed cell shape, and leaves out any conduction by ions or electrons.
